# Thermal expansion and heat capacity: Np4P3Cl7, polymorph S3

The nominal charges in Np4P3Cl7 are Np +4, P -3 and Cl -1.

In the test of the potential in S3, DFT's energies don't match its forces, so a run probably ended in another electronic state, or hadn't settled. The force ratios there, and the bars that use them, are rough.

The potential here is PET-OMat (pet-omat-s v1.0.0), an open one that learned PBE and covers these elements. It has no spin–orbit coupling, and no bar covers that. Np is given a mass of 237.05, and the heat and damage of radioactive decay are left out.

A harmonic crystal doesn't expand. A real one does because its frequencies change with strain, so that straining it can lower the phonons' free energy at the cost of some elastic energy. Two routes are taken. The first expands to first order about the static structure, which gives every direction. The second finds the least of the free energy over several volumes, which also gives the bulk modulus against temperature, but it keeps the static shape of the cell at each volume. Neither includes the change of frequency that the phonons' own amplitudes bring.

## Polymorph S3

The structure (Pc, 28 atoms) was taken from DFT and relaxed again in PET-OMat, since phonons need a structure at rest in the forces that are used. Its volume went from 24.897 to 27.401 Å³ per atom, a change of 10.1%, and the furthest that an atom moved within the cell was 0.684 Å. The conventional cell is then a = 11.216, b = 3.870 and c = 19.994 Å, with α = 89.7°, β = 117.9° and γ = 90.0°.

The force constants come from moving each of the 14 atoms of the primitive cell by ±0.02 Å along three axes, in a supercell of 196 atoms whose shortest repeat is 18.2 Å. On a mesh of 20×8×8 wave vectors, which avoids Γ, the frequencies reach 13.39 THz and average 4.70 THz. The lowest is 0.06 THz, so none is imaginary.

The mesh's modes are spread as follows, per atom of the crystal. Each mode is divided among the elements by their shares of its kinetic energy.

| Frequency (THz) | All | P | Cl | Np |
| --- | --- | --- | --- | --- |
| 0.00 to 0.45 | 0.0228 | 0.0016 | 0.0044 | 0.0167 |
| 0.45 to 0.89 | 0.0677 | 0.0038 | 0.0132 | 0.0508 |
| 0.89 to 1.34 | 0.1305 | 0.0039 | 0.0188 | 0.1078 |
| 1.34 to 1.79 | 0.1790 | 0.0044 | 0.0238 | 0.1509 |
| 1.79 to 2.23 | 0.1940 | 0.0038 | 0.0489 | 0.1413 |
| 2.23 to 2.68 | 0.2934 | 0.0038 | 0.1012 | 0.1885 |
| 2.68 to 3.12 | 0.1965 | 0.0018 | 0.1114 | 0.0834 |
| 3.12 to 3.57 | 0.0516 | 0.0008 | 0.0438 | 0.0069 |
| 3.57 to 4.02 | 0.0680 | 0.0009 | 0.0639 | 0.0031 |
| 4.02 to 4.46 | 0.0838 | 0.0013 | 0.0764 | 0.0061 |
| 4.46 to 4.91 | 0.2406 | 0.0205 | 0.2051 | 0.0151 |
| 4.91 to 5.36 | 0.2721 | 0.0506 | 0.2024 | 0.0191 |
| 5.36 to 5.80 | 0.1867 | 0.0047 | 0.1688 | 0.0132 |
| 5.80 to 6.25 | 0.1746 | 0.0230 | 0.1397 | 0.0118 |
| 6.25 to 6.69 | 0.2944 | 0.1321 | 0.1404 | 0.0219 |
| 6.69 to 7.14 | 0.2515 | 0.1140 | 0.1230 | 0.0145 |
| 7.14 to 7.59 | 0.1143 | 0.0967 | 0.0132 | 0.0044 |
| 7.59 to 8.03 | 0.0286 | 0.0265 | 0.0010 | 0.0011 |
| 8.03 to 8.48 | 0.0071 | 0.0067 | 0.0002 | 0.0002 |
| 11.60 to 12.05 | 0.0714 | 0.0710 | 0.0003 | 0.0002 |
| 12.94 to 13.39 | 0.0714 | 0.0711 | 0.0001 | 0.0002 |

### Heat capacity and entropy

With x = hν/kT, a mode adds k·x²eˣ/(eˣ − 1)² to the heat capacity, k[x/(eˣ − 1) − ln(1 − e⁻ˣ)] to the entropy, and hν/2 + kT ln(1 − e⁻ˣ) to the free energy. These are averaged over the mesh, and given per atom. The mean square frequency is 29.33 THz², which corresponds to a Debye temperature of (h/k)·√(5⟨ν²⟩/3) = 336 K.

| T (K) | Free energy (meV) | Energy (meV) | Entropy (k) | Cv (k) | Cv (J/(g K)) |
| --- | --- | --- | --- | --- | --- |
| 0 | 29.18 | 29.18 | 0.0000 | 0.0000 | 0.0000 |
| 30 | 28.91 | 29.71 | 0.3087 | 0.5502 | 0.0497 |
| 40 | 28.56 | 30.30 | 0.5025 | 0.8089 | 0.0730 |
| 50 | 28.04 | 31.10 | 0.7103 | 1.0605 | 0.0957 |
| 75 | 25.93 | 34.00 | 1.2486 | 1.6071 | 0.1451 |
| 100 | 22.68 | 37.91 | 1.7677 | 1.9950 | 0.1801 |
| 125 | 18.35 | 42.51 | 2.2428 | 2.2554 | 0.2036 |
| 150 | 13.05 | 47.57 | 2.6706 | 2.4322 | 0.2196 |
| 200 | −0.09 | 58.55 | 3.4027 | 2.6442 | 0.2387 |
| 250 | −16.09 | 70.22 | 4.0063 | 2.7589 | 0.2491 |
| 300 | −34.48 | 82.26 | 4.5158 | 2.8268 | 0.2552 |
| 350 | −54.90 | 94.54 | 4.9550 | 2.8699 | 0.2591 |
| 400 | −77.10 | 106.97 | 5.3402 | 2.8989 | 0.2617 |
| 450 | −100.86 | 119.51 | 5.6829 | 2.9193 | 0.2636 |
| 500 | −126.02 | 132.12 | 5.9913 | 2.9341 | 0.2649 |
| 600 | −180.03 | 157.50 | 6.5281 | 2.9536 | 0.2667 |
| 700 | −238.30 | 183.01 | 6.9844 | 2.9656 | 0.2678 |
| 800 | −300.24 | 208.60 | 7.3810 | 2.9735 | 0.2685 |
| 900 | −365.38 | 234.25 | 7.7315 | 2.9789 | 0.2690 |
| 1000 | −433.38 | 259.93 | 8.0456 | 2.9828 | 0.2693 |

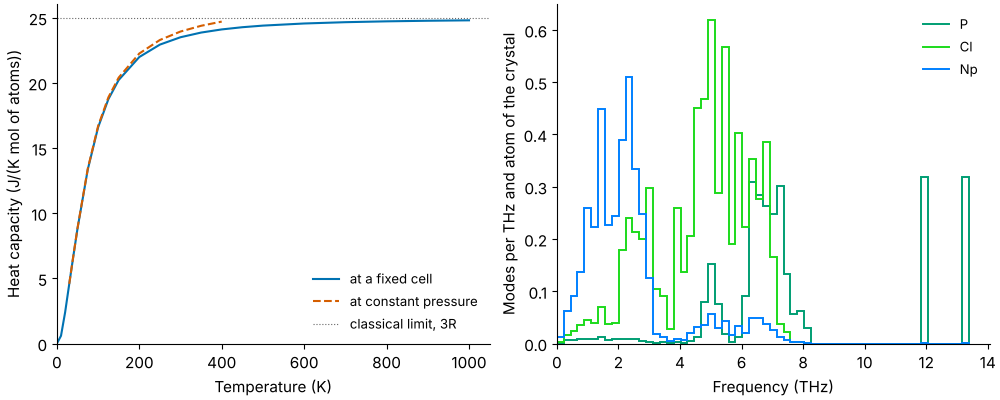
The lattice's heat capacity in S3 (left), and the density of the phonons from which it comes, divided among the elements by their shares of each mode's kinetic energy (right). The curve at constant pressure ends before the strain from warming passes 1.7% in the mean or 3% in one direction.

### Stiffness

The cell was strained by ±0.6% in each of the six Voigt directions, with shears as engineering strains, and its atoms were relaxed each time. x, y and z are the Cartesian axes in which the conventional cell's unit vectors are a = (0.000, 1.000, 0.025), b = (1.000, 0.000, −0.002), c = (0.003, −0.445, −0.895). Stresses are in GPa, and positive in tension.

| Strain | xx | yy | zz | yz | xz | xy | Energy (meV/atom) | Largest shift (Å) |
| --- | --- | --- | --- | --- | --- | --- | --- | --- |
| +xx | 0.345 | 0.076 | 0.011 | 0.002 | −0.002 | 0.000 | 0.178 | 0.012 |
| −xx | −0.349 | −0.075 | −0.012 | 0.000 | 0.002 | 0.000 | 0.179 | 0.013 |
| +yy | 0.076 | 0.301 | 0.008 | 0.010 | −0.001 | −0.001 | 0.157 | 0.016 |
| −yy | −0.077 | −0.324 | −0.007 | −0.005 | 0.000 | 0.000 | 0.165 | 0.014 |
| +zz | 0.013 | 0.009 | 0.038 | −0.003 | −0.002 | −0.001 | 0.020 | 0.021 |
| −zz | −0.012 | −0.007 | −0.039 | 0.006 | 0.000 | −0.001 | 0.020 | 0.021 |
| +yz | 0.003 | 0.009 | −0.004 | 0.017 | −0.001 | −0.001 | 0.009 | 0.017 |
| −yz | 0.002 | −0.008 | 0.008 | −0.008 | 0.000 | 0.000 | 0.005 | 0.021 |
| +xz | −0.001 | 0.000 | −0.001 | −0.001 | 0.010 | 0.002 | 0.005 | 0.022 |
| −xz | 0.003 | 0.002 | 0.002 | 0.001 | −0.010 | −0.003 | 0.005 | 0.022 |
| +xy | 0.000 | −0.002 | −0.001 | −0.002 | 0.002 | 0.130 | 0.066 | 0.012 |
| −xy | 0.000 | −0.001 | 0.000 | 0.001 | −0.002 | −0.130 | 0.067 | 0.012 |

Each column of the stiffness is the difference between two such stresses over 0.012. So C₁₁ = (0.345 − (−0.349))/0.012 = 57.9 GPa. Making the matrix symmetric and giving it the relaxed structure's symmetry changes no entry by more than 0.1 GPa.

| C (GPa) | xx | yy | zz | yz | xz | xy |
| --- | --- | --- | --- | --- | --- | --- |
| xx | 57.9 | 12.7 | 2.0 | 0.1 | −0.3 | 0.0 |
| yy | 12.7 | 52.1 | 1.3 | 1.3 | −0.1 | −0.1 |
| zz | 2.0 | 1.3 | 6.4 | −0.9 | −0.2 | 0.0 |
| yz | 0.1 | 1.3 | −0.9 | 2.1 | −0.1 | −0.2 |
| xz | −0.3 | −0.1 | −0.2 | −0.1 | 1.6 | 0.4 |
| xy | 0.0 | −0.1 | 0.0 | −0.2 | 0.4 | 21.6 |

Its least eigenvalue is 1.5 GPa, so it resists every strain. Its inverse is the compliance S, and one over the sum of S's upper left nine entries is the static bulk modulus under even pressure, 5.6 GPa.

### Grüneisen parameters

The force constants were calculated again in each of the twelve strained cells. A mode with eigenvector e and angular frequency ω then has γᵢ = −⟨e|∂D/∂εᵢ|e⟩/(2ω²) = −∂ln ω/∂εᵢ, where D is the dynamical matrix, and its volume parameter is the mean of γ along x, y and z. The optical modes at Γ are these. Modes within 0.005 THz share their mean. No separate long-range electric term is added to the phonons, so the splitting of longitudinal from transverse optical modes is missing at Γ and rough near it.

| Mode | THz | Mostly | γ xx | γ yy | γ zz | γ volume |
| --- | --- | --- | --- | --- | --- | --- |
| 4 | 0.85 | Np 76% | −3.58 | 8.30 | −1.77 | 0.98 |
| 5 | 1.27 | Np 81% | 0.05 | 1.98 | 1.10 | 1.04 |
| 6 | 1.31 | Np 86% | 0.21 | 1.15 | 0.57 | 0.64 |
| 7 | 1.55 | Np 82% | −0.14 | 8.54 | 0.16 | 2.85 |
| 8 | 1.89 | Np 80% | 2.16 | 0.42 | 0.36 | 0.98 |
| 9 | 2.03 | Np 84% | 1.19 | 0.81 | 0.36 | 0.78 |
| 10 | 2.12 | Np 72% | 0.21 | 0.40 | −0.31 | 0.10 |
| 11 | 2.36 | Cl 70% | −0.03 | 0.81 | 0.08 | 0.29 |
| 12 | 2.40 | Np 64% | −0.35 | −0.61 | −1.06 | −0.67 |
| 13 | 2.59 | Np 74% | 0.91 | 2.99 | −0.06 | 1.28 |
| 14 | 2.75 | Cl 74% | −0.67 | 0.84 | −0.89 | −0.24 |
| 15 | 2.96 | Cl 89% | −2.51 | 1.89 | 0.63 | 0.00 |
| 16 | 3.13 | Cl 70% | −0.51 | 3.67 | −0.28 | 0.96 |
| 17 | 4.04 | Cl 94% | −0.18 | 2.94 | −0.27 | 0.83 |
| 18 | 4.08 | Cl 94% | 0.84 | 1.04 | 0.26 | 0.71 |
| 19 | 4.41 | Cl 82% | 1.28 | 0.34 | 0.23 | 0.62 |
| 20 | 4.55 | Cl 85% | 1.09 | 3.70 | 0.13 | 1.64 |
| 21 | 4.68 | Cl 90% | 0.94 | 0.20 | 0.23 | 0.46 |
| 22 | 4.89 | Cl 54% | 0.45 | 0.55 | 0.01 | 0.34 |
| 23 | 4.94 | Cl 97% | 0.48 | 0.51 | 0.23 | 0.40 |
| 24 | 5.02 | Cl 69% | 0.79 | 0.33 | 0.09 | 0.40 |
| 25 | 5.32 | Cl 90% | 0.12 | 0.20 | −0.12 | 0.07 |
| 26 | 5.33 | Cl 76% | 0.46 | 1.01 | −0.12 | 0.45 |
| 27 | 5.41 | Cl 94% | 0.55 | 1.45 | 0.11 | 0.71 |
| 28 | 5.48 | Cl 82% | 1.22 | 0.34 | 0.26 | 0.61 |
| 29 | 5.94 | Cl 87% | 1.26 | −0.02 | 0.31 | 0.52 |
| 30 | 6.18 | Cl 72% | 1.10 | 1.57 | −0.04 | 0.88 |
| 31 | 6.20 | P 86% | 1.00 | 0.42 | 0.48 | 0.63 |
| 32 | 6.37 | P 62% | 1.32 | 1.54 | −0.02 | 0.95 |
| 33 | 6.45 | P 94% | 0.65 | 0.45 | 0.71 | 0.60 |
| 34 | 6.55 | P 48% | 1.35 | 0.03 | 0.14 | 0.51 |
| 35 | 6.65 | Cl 69% | 0.86 | 0.04 | −0.31 | 0.20 |
| 36 | 6.85 | Cl 85% | 0.31 | 1.14 | −0.03 | 0.47 |
| 37 | 6.94 | Cl 75% | 0.47 | 0.99 | −0.10 | 0.45 |
| 38 | 7.06 | Cl 60% | 1.13 | 0.48 | 0.04 | 0.55 |
| 39 | 7.21 | P 94% | 0.62 | 0.68 | 0.85 | 0.72 |
| 40 | 7.41 | P 74% | 0.87 | 0.40 | 0.10 | 0.46 |
| 41 | 12.04 | P 99% | −0.18 | 1.50 | −0.08 | 0.42 |
| 42 | 13.36 | P 99% | −0.28 | 0.51 | 0.13 | 0.12 |

Over the whole mesh, with the branches numbered by frequency at each wave vector:

| Branch | Range (THz) | Mean γ | Its standard deviation | Heat capacity at 300 K (k) | Mostly |
| --- | --- | --- | --- | --- | --- |
| 1 | 0.06 to 1.11 | 0.72 | 3.31 | 0.992 | Np 81% |
| 2 | 0.13 to 1.52 | 0.88 | 0.84 | 0.997 | Np 79% |
| 3 | 0.21 to 1.55 | 1.01 | 0.56 | 0.997 | Np 82% |
| 4 | 0.73 to 1.78 | 1.08 | 0.57 | 0.996 | Np 83% |
| 5 | 1.11 to 1.94 | 0.68 | 0.43 | 0.995 | Np 85% |
| 6 | 1.27 to 2.08 | 0.58 | 0.64 | 0.993 | Np 82% |
| 7 | 1.49 to 2.23 | 0.41 | 1.06 | 0.992 | Np 63% |
| 8 | 1.89 to 2.32 | 0.46 | 0.34 | 0.991 | Np 79% |
| 9 | 2.03 to 2.33 | 0.61 | 0.24 | 0.989 | Np 78% |
| 10 | 2.04 to 2.52 | 0.20 | 0.28 | 0.989 | Np 60% |
| 11 | 2.33 to 2.57 | 0.29 | 0.28 | 0.987 | Np 61% |
| 12 | 2.40 to 2.72 | 0.18 | 0.41 | 0.986 | Np 52% |
| 13 | 2.49 to 2.89 | 0.72 | 0.30 | 0.985 | Np 78% |
| 14 | 2.67 to 2.93 | 0.23 | 0.57 | 0.984 | Cl 60% |
| 15 | 2.92 to 3.08 | 0.77 | 0.39 | 0.981 | Cl 70% |
| 16 | 3.07 to 3.60 | 0.62 | 0.15 | 0.977 | Cl 83% |
| 17 | 3.80 to 4.05 | 1.05 | 0.12 | 0.968 | Cl 95% |
| 18 | 4.08 to 4.56 | 1.25 | 0.60 | 0.960 | Cl 94% |
| 19 | 4.41 to 4.61 | 1.09 | 0.36 | 0.958 | Cl 90% |
| 20 | 4.55 to 4.74 | 0.81 | 0.28 | 0.955 | Cl 88% |
| 21 | 4.68 to 4.89 | 0.42 | 0.06 | 0.952 | Cl 80% |
| 22 | 4.85 to 5.00 | 0.49 | 0.07 | 0.950 | Cl 76% |
| 23 | 4.94 to 5.04 | 0.48 | 0.07 | 0.948 | Cl 88% |
| 24 | 5.01 to 5.14 | 0.40 | 0.08 | 0.947 | Cl 59% |
| 25 | 5.19 to 5.32 | 0.33 | 0.08 | 0.943 | Cl 72% |
| 26 | 5.33 to 5.45 | 0.56 | 0.21 | 0.940 | Cl 90% |
| 27 | 5.41 to 5.60 | 0.38 | 0.16 | 0.938 | Cl 89% |
| 28 | 5.48 to 5.85 | 0.68 | 0.03 | 0.934 | Cl 91% |
| 29 | 5.86 to 6.00 | 0.53 | 0.17 | 0.929 | Cl 89% |
| 30 | 6.00 to 6.17 | 0.93 | 0.13 | 0.925 | Cl 81% |
| 31 | 6.20 to 6.34 | 0.69 | 0.06 | 0.920 | P 56% |
| 32 | 6.33 to 6.47 | 0.51 | 0.27 | 0.917 | Cl 53% |
| 33 | 6.38 to 6.56 | 0.43 | 0.15 | 0.915 | Cl 49% |
| 34 | 6.47 to 6.67 | 0.45 | 0.13 | 0.913 | Cl 47% |
| 35 | 6.62 to 6.78 | 0.54 | 0.15 | 0.909 | Cl 64% |
| 36 | 6.74 to 6.88 | 0.58 | 0.11 | 0.906 | P 51% |
| 37 | 6.80 to 7.03 | 0.57 | 0.20 | 0.904 | P 48% |
| 38 | 6.90 to 7.16 | 0.66 | 0.11 | 0.901 | P 57% |
| 39 | 7.18 to 7.35 | 0.58 | 0.09 | 0.895 | P 85% |
| 40 | 7.38 to 8.03 | 0.66 | 0.10 | 0.884 | P 88% |
| 41 | 12.01 to 12.04 | 0.41 | 0.01 | 0.741 | P 99% |
| 42 | 13.36 to 13.39 | 0.14 | 0.01 | 0.692 | P 100% |

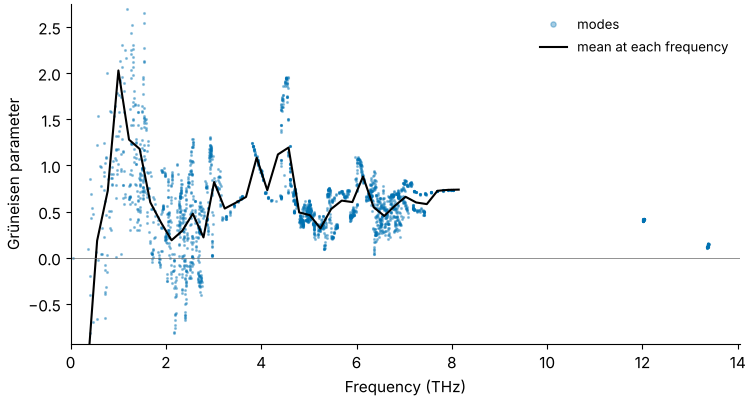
The volume Grüneisen parameters of 2,500 modes of S3 picked at random from the mesh, of which 33 lie outside the plot. A positive one softens as the crystal swells. Modes with a negative one hold 6.2% of the heat capacity at 300 K.

### Expansion to first order

Warming at a fixed cell builds up a thermal pressure, positive in compression, whose slope with temperature is Σ c·γᵢ/V over the modes, where c is a mode's heat capacity. Letting the cell yield turns that into α = S·Σ c·γ/V. At 300 K, Cv = 2.8268 k per atom and V = 27.401 Å³ per atom, so Cv/V = 1.4243 MPa/K.

| Direction | γ, weighted by heat capacity | Thermal pressure's slope (MPa/K) | α (10⁻⁶/K) |
| --- | --- | --- | --- |
| xx | 0.520 | 0.740 | 5.69 |
| yy | 1.203 | 1.714 | 34.76 |
| zz | 0.082 | 0.116 | −6.41 |
| yz | −0.145 | −0.207 | −120.21 |
| xz | 0.024 | 0.035 | 12.80 |
| xy | 0.045 | 0.064 | 1.90 |

The first three add up to a volume coefficient of 34.0×10⁻⁶/K, and the shears are engineering strains. The tensor's principal values are −50.0, 6.2, 77.8×10⁻⁶/K. Zero-point motion alone swells the static cell by 0.52% in volume. The heat capacity at constant pressure adds T·V·α·C·α, which is 0.0527 k per atom at 300 K.

| T (K) | γ = αBV/Cv | α along a (10⁻⁶/K) | along b | along c | α volume | Volume over the static one (%) | Cp (J/(K mol of atoms)) |
| --- | --- | --- | --- | --- | --- | --- | --- |
| 30 | 0.034 | 11.90 | −2.90 | −29.83 | 1.71 | 0.519 | 4.583 |
| 40 | 0.047 | 15.36 | −2.72 | −36.66 | 3.42 | 0.522 | 6.741 |
| 50 | 0.062 | 18.16 | −2.13 | −41.12 | 6.00 | 0.527 | 8.844 |
| 75 | 0.094 | 23.04 | 0.00 | −45.78 | 13.74 | 0.551 | 13.423 |
| 100 | 0.111 | 25.96 | 1.85 | −46.85 | 20.08 | 0.594 | 16.688 |
| 125 | 0.120 | 27.80 | 3.12 | −46.99 | 24.49 | 0.650 | 18.895 |
| 150 | 0.125 | 29.02 | 3.96 | −46.88 | 27.49 | 0.715 | 20.408 |
| 200 | 0.129 | 30.48 | 4.92 | −46.59 | 31.04 | 0.863 | 22.256 |
| 250 | 0.132 | 31.27 | 5.39 | −46.36 | 32.94 | 1.023 | 23.294 |
| 300 | 0.133 | 31.75 | 5.66 | −46.21 | 34.04 | 1.191 | 23.941 |
| 350 | 0.133 | 32.05 | 5.83 | −46.10 | 34.74 | 1.363 | 24.382 |
| 400 | 0.134 | 32.25 | 5.94 | −46.03 | 35.21 | 1.538 | 24.704 |

Under 30 K the mesh is too coarse for the few modes that count. By 450 K the strain from warming has passed 1.7% in the mean or 3% in one direction, and a theory of first order gives no value.

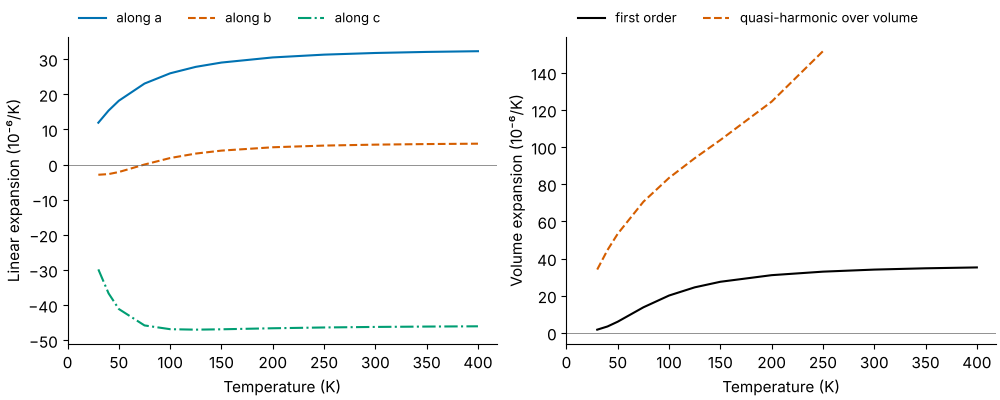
The coefficients of thermal expansion of S3, along the conventional cell's axes to first order (left) and of its volume (right). The first-order curves end before the strain from warming passes 1.7% in the mean or 3% in one direction. The quasi-harmonic curve ends where its least free energy leaves the volumes in the fit, or at 1,000 K.

### The quasi-harmonic approximation over volume

At each of these volumes the cell's shape and the atoms were relaxed in the static potential, and the phonons were calculated again. Energies are in meV per atom, the static one being measured from the static minimum.

| Change (%) | Volume (Å³/atom) | Static energy | Static pressure (GPa) | Lowest mode (THz) | Mean (THz) | Phonons' free energy at 0 K | 300 K | 600 K | 900 K | In the fit |
| --- | --- | --- | --- | --- | --- | --- | --- | --- | --- | --- |
| 0.0 | 27.401 | 0.00 | 0.000 | 0.06 | 4.704 | 29.18 | −34.48 | −180.03 | −365.38 | yes |
| 1.0 | 27.675 | 0.05 | −0.059 | 0.06 | 4.692 | 29.10 | −34.71 | −180.48 | −366.05 | yes |
| 2.0 | 27.949 | 0.19 | −0.101 | 0.05 | 4.678 | 29.02 | −35.07 | −181.19 | −367.11 | yes |
| 3.5 | 28.360 | 0.53 | −0.163 | 0.05 | 4.665 | 28.94 | −35.39 | −181.82 | −368.04 | yes |
| 5.0 | 28.771 | 0.79 | −0.129 | 0.04 | 4.666 | 28.95 | −35.38 | −181.76 | −367.94 | no |
| 7.0 | 29.319 | 1.25 | −0.145 | 0.05 | 4.665 | 28.94 | −35.34 | −181.69 | −367.85 | no |
| 9.5 | 30.004 | 1.80 | −0.111 | 0.07 | 4.680 | 29.03 | −34.88 | −180.81 | −366.53 | no |

The scan's 2 volumes below the static one aren't shown, and the fit uses 2 of them.

Modes that are imaginary or under 0.1 THz are left out of the sums, and take their entropy with them. So the fit uses the longest run of volumes round the static one in which a real lowest mode keeps a third of its frequency, the share that is left out changes by under 0.05%, the cell relaxed, and the results lie on smooth curves.

The static energy is fitted by a third-order Birch–Murnaghan curve, which gives the calculated pressures within 0.01 GPa, and the phonons' free energy by a parabola, which misses it at 300 K by at most 0.070 meV per atom. Their sum F is least at the equilibrium volume. There B = V·∂²F/∂V², α = (∂s/∂V)/B with s the entropy, and Cp = Cv + T·V·B·α².

| T (K) | Volume (Å³/atom) | B (GPa) | α volume (10⁻⁶/K) | The same to first order | Cp (J/(K mol of atoms)) |
| --- | --- | --- | --- | --- | --- |
| 0 | 27.5749 | 5.0 | 0.0 | 0.0 | 0.000 |
| 50 | 27.6118 | 4.9 | 53.3 | 6.0 | 8.856 |
| 75 | 27.6551 | 4.7 | 70.6 | 13.7 | 13.424 |
| 100 | 27.7086 | 4.6 | 83.4 | 20.1 | 16.672 |
| 125 | 27.7700 | 4.4 | 94.0 | 24.5 | 18.864 |
| 150 | 27.8390 | 4.2 | 103.8 | 27.5 | 20.364 |
| 200 | 27.9976 | 3.8 | 124.5 | 31.0 | 22.206 |
| 250 | 28.1905 | 3.3 | 151.6 | 32.9 | 23.279 |

By 300 K the least free energy has left the volumes in the fit, and no value is given.

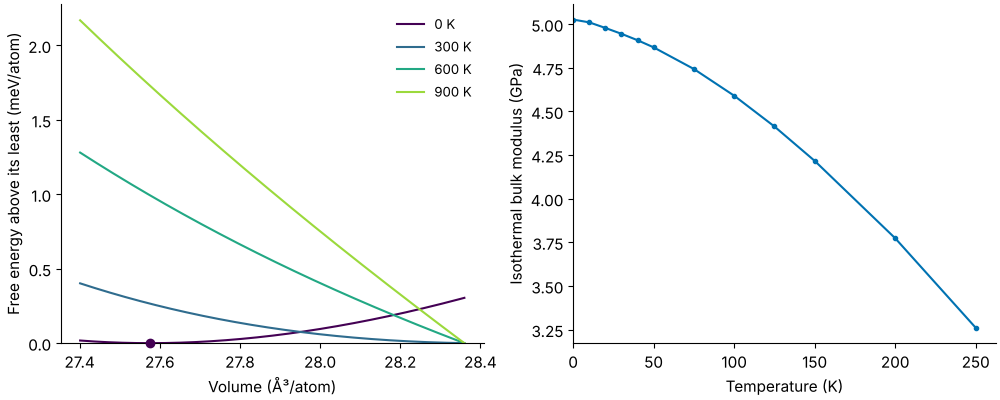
The fitted quasi-harmonic free energy of S3 against volume, each curve measured from its own lowest value, with a dot on each minimum that lies inside the range (left). The bulk modulus is the curvature at the minimum (right). Volumes below the static one aren't shown.

### Error bars

The first-order calculation was repeated with a supercell of 98 atoms, a mesh of 14×6×6 and strains of ±1.0%. Its lowest mode is 0.09 THz. At 300 K the two runs give the following.

| Run | α along a (10⁻⁶/K) | along b | along c | α volume | γ = αBV/Cv | Static B (GPa) | Cp (J/(K mol of atoms)) | Entropy (J/(K mol of atoms)) |
| --- | --- | --- | --- | --- | --- | --- | --- | --- |
| Main | 31.75 | 5.66 | −46.21 | 34.04 | 0.13 | 5.55 | 23.94 | 37.55 |
| Repeated | 29.42 | 6.28 | 32.34 | 66.28 | 0.27 | 5.85 | 23.81 | 37.57 |

The route over volume ends at 250 K, so the two theories' difference there is carried to 300 K in proportion to the temperature.

The potential was tested against r²SCAN+rVV10 (with 4 of the cell's spins up and 4 down, and U = 2.20 eV on Np, from the calculation of U) in a cell of 28 atoms of S3, at rest and with every atom moved at random by about 0.06 Å along each axis, one way and then the opposite way. The part of the forces that changes sign is harmonic, and the part that keeps its sign is anharmonic.

| Part | DFT's rms force (eV/Å) | The potential's over DFT's, by least squares | Rms miss |
| --- | --- | --- | --- |
| Harmonic | 0.4741 | 0.75 | 27% |
| Anharmonic | 0.0839 | 0.85 | 24% |

DFT's energies can be held against its forces F, which give the energy's slope −Σ F·u along the displacements u.

| Point | Free energy (eV) | Slope (eV) |
| --- | --- | --- |
| At rest | −847.9017 | −0.0234 |
| Moved one way | −847.1477 | 1.5138 |
| Moved the opposite way | −847.1540 | −1.8341 |

The two moved cells' energies differ by 0.006 eV. By Simpson's rule, which weighs the slopes by 4/3, 1/3 and 1/3, they should differ by −0.138 eV. So a run probably ended in another electronic state, or hadn't settled.

Scaling each set of constants to match DFT gives a further row. The expansion goes as the cubic constants over the square of the harmonic ones, γ as their plain ratio, B as the harmonic ones, and the entropy as −1.5R times their logarithm.

| Value | Source | Arithmetic | Change |
| --- | --- | --- | --- |
| Volume expansion, first order (10⁻⁶/K) | supercell, mesh and strain | 66.28 − 34.04 | 32.24 |
| Volume expansion, first order (10⁻⁶/K) | the two theories | (151.60 − 32.94) × 300/250 | 142.39 |
| Volume expansion, first order (10⁻⁶/K) | the overall force ratio to DFT | 34.04 × (0.75²/0.85 − 1) | −11.51 |
| Grüneisen parameter, αBV/Cv | supercell, mesh and strain | 0.27 − 0.13 | 0.14 |
| Grüneisen parameter, αBV/Cv | the two theories | 142.39 × 0.0039, which is BV/Cv in 10⁶ K | 0.56 |
| Grüneisen parameter, αBV/Cv | the overall force ratio to DFT | 0.13 × (0.75/0.85 − 1) | −0.02 |
| Cp (J/(K mol of atoms)) | supercell, mesh and strain | 23.81 − 23.94 | −0.13 |
| Cp (J/(K mol of atoms)) | the expansion's bar | 2 × 146.45/133.95 × 0.44, which is Cp − Cv; 133.95 is the sum of the principal expansions without their signs | 0.96 |
| Vibrational entropy (J/(K mol of atoms)) | supercell, mesh and strain | 37.57 − 37.55 | 0.02 |
| Vibrational entropy (J/(K mol of atoms)) | the overall force ratio to DFT | 1.5R × ln 0.75 | −3.59 |
| Static bulk modulus (GPa) | supercell, mesh and strain | 5.85 − 5.55 | 0.30 |
| Static bulk modulus (GPa) | the overall force ratio to DFT | 5.55 × (1/0.75 − 1) | 1.85 |

A value's bar is the root of the sum of the squares of its changes, and at least one in the last place that is printed.

## The polymorph's values

| At 300 K | Value | Error bar | The bar covers |
| --- | --- | --- | --- |
| Volume expansion, first order (10⁻⁶/K) | 34.0 | ±146.4 | supercell, mesh and strain; the two theories; the overall force ratio to DFT |
| Grüneisen parameter, αBV/Cv | 0.13 | ±0.58 | supercell, mesh and strain; the two theories; the overall force ratio to DFT |
| Cp (J/(K mol of atoms)) | 23.94 | ±0.97 | supercell, mesh and strain; the expansion's bar |
| Vibrational entropy (J/(K mol of atoms)) | 37.55 | ±3.59 | supercell, mesh and strain; the overall force ratio to DFT |
| Static bulk modulus (GPa) | 5.6 | ±1.9 | supercell, mesh and strain; the overall force ratio to DFT |
| Cp (J/(g K)) | 0.260 | ±0.011 | supercell, mesh and strain; the expansion's bar |
| Debye temperature of the hot limit, from the mean square frequency (K) | 336 | not calculated | nothing |

The linear expansion of S3 at 300 K, to first order and in 10⁻⁶/K, is:

| Run | Along a | Along b | Along c | Least principal value | Middle | Greatest |
| --- | --- | --- | --- | --- | --- | --- |
| Main | 31.7 | 5.7 | −46.2 | −50.0 | 6.2 | 77.8 |
| Repeated with other settings | 29.4 | 6.3 | 32.3 | 4.4 | 27.7 | 34.1 |

As a test, six supercells were drawn from the harmonic phonons' own distribution of displacements, with zero-point motion. This is the rms force that the harmonic constants miss in them, as a share of the whole, at the first of 100, 300 and 600 K where it passes 40%. A large share need not shift an element's mean frequency much.

| T (K) | All atoms of S3 | P | Cl | Np |
| --- | --- | --- | --- | --- |
| 600 | 40% | 32% | 43% | 42% |

No bar covers anharmonicity beyond the quasi-harmonic level or the functional's error. The test against DFT enters only as overall ratios of the forces in a fixed cell, and strains nothing, so the potential's error can be far over these bars, most of all in the bulk modulus. The two runs' linear values differ by over half of their range, so the anisotropy isn't resolved. Even at 100 K the two routes give 20.1 and 83.4 × 10⁻⁶/K for S3, so their difference may be partly numerical. For these phonons DFT's structure of S3 was relaxed afresh in PET-OMat, which changed it by 10.1% in volume and up to 0.68 Å in an atom's place. The phonons are those of the result, which can differ from the search's structure too. As relaxed in the potential, S3 has only the symmetry P1 within the tolerance used, so tensors' entries that DFT's Pc forbids, and small differences between its equal sites, shouldn't be trusted. This potential isn't exactly invariant under rotation, so that need not be a real distortion. The potential has no spins, so magnetic order, its heat capacity and its coupling to the lattice are left out. In S3 40% of the rms force at 600 K isn't harmonic, so its values at that temperature and above are rough. No separate long-range electric term is added to the phonons, so the splitting of longitudinal from transverse optical modes is missing at Γ and rough near it. Values above room temperature assume that the phase survives.


Relaxed in PET-OMat, S3 has the same structure as S5, with no atom over 0.02 Å from its counterpart. So these values are that one
  structure's, and can't tell those polymorphs apart.

